# The orderings of K4TlSb6AuO18 on framework F2

The nominal charges in K4TlSb6AuO18 are K +1, Tl +1, Sb +5, Au +1 and O -2. This lists ways in which its elements can be arranged on one framework, each relaxed, atoms and cell together. These energies come from a learned interatomic potential, not from DFT, and are for static structures at zero pressure.

Framework F2 was taken from state S2695. In its cell of 60 atoms, K, Au and Tl share sites, which gives 2970 arrangements. With the shared sites taken as alike it has space group Pm-3m, and 192 symmetry operations map the cell on itself. Symmetry leaves 85 distinct ones, and all were relaxed.

The mean cell, in Å and degrees: a 7.871, b 7.873, c 11.816, α 90.0, β 90.0, γ 90.0
Its other atoms, in fractional coordinates:
Sb 0.250 0.250 0.833
Sb 0.250 0.251 0.500
Sb 0.250 0.249 0.167
Sb 0.250 0.751 0.167
Sb 0.250 0.749 0.500
Sb 0.250 0.750 0.833
Sb 0.750 0.250 0.833
Sb 0.750 0.251 0.500
Sb 0.750 0.249 0.167
Sb 0.750 0.751 0.167
Sb 0.750 0.749 0.500
Sb 0.750 0.750 0.833
O 0.000 0.748 0.832
O 0.249 0.749 0.333
O 0.253 0.255 0.667
O 0.000 0.748 0.166
O 0.000 0.252 0.501
O 0.251 0.758 0.000
O 0.251 0.242 0.000
O 0.249 0.000 0.170
O 0.000 0.748 0.501
O 0.250 0.000 0.501
O 0.249 0.500 0.838
O 0.251 0.500 0.499
O 0.249 0.251 0.333
O 0.000 0.252 0.832
O 0.251 0.500 0.164
O 0.251 0.000 0.829
O 0.000 0.252 0.166
O 0.253 0.745 0.667
O 0.500 0.750 0.834
O 0.751 0.749 0.333
O 0.747 0.255 0.667
O 0.500 0.753 0.167
O 0.500 0.248 0.499
O 0.749 0.758 0.000
O 0.749 0.242 0.000
O 0.751 0.000 0.170
O 0.500 0.752 0.499
O 0.750 0.000 0.501
O 0.751 0.500 0.838
O 0.749 0.500 0.499
O 0.751 0.251 0.333
O 0.500 0.250 0.834
O 0.749 0.500 0.164
O 0.749 0.000 0.829
O 0.500 0.247 0.167
O 0.747 0.744 0.667
The shared sites:
1 0.000 0.000 0.000
2 0.000 0.500 0.333
3 0.000 0.500 0.667
4 0.000 0.000 0.667
5 0.000 0.000 0.334
6 0.000 0.500 0.000
7 0.500 0.000 0.000
8 0.500 0.500 0.333
9 0.500 0.500 0.667
10 0.500 0.000 0.666
11 0.500 0.000 0.334
12 0.500 0.500 0.000

Each line gives the elements on the shared sites in that order, the space group before relaxing if it isn't P1, the number of arrangements that symmetry makes the same as this one, the relaxed volume in Å³/atom, and the energy in meV per atom above the lowest state of K4TlSb6AuO18 that the search found. 

K Au K Au Tl K K K K K Tl K, Pmm2, ×48, 12.20, +158.6
K K K K Tl Au K K K K Tl Au, Pmm2, ×24, 12.20, +159.0
Au K K K Tl K K K K Tl K Au, Pmm2, ×48, 12.21, +158.2
K K Au K K K K K K Tl Tl Au, Pmm2, ×48, 12.20, +158.6
Tl K K K Au K K K Au K Tl K, Pmm2, ×48, 12.20, +160.2
K K K Au K K Tl K K Au K Tl, Pmm2, ×48, 12.20, +158.5
K K Au Au K K Tl K K Tl K K, Pmm2, ×48, 12.20, +158.6
K Au K K Tl K K K K Au Tl K, Pmm2, ×48, 12.21, +159.6
Tl K Au K K K Au Tl K K K K, Pmm2, ×48, 12.20, +159.4
Au Tl K K K K Tl Au K K K K, Pmmn, ×24, 12.20, +160.7
K K Tl K Au K K K K Tl K Au, P4/nmm, ×12, 12.21, +158.0
K K K Tl Tl K Au K K K Au K, Pmm2, ×48, 12.20, +159.9
Tl K K Au Tl K K Au K K K K, P4mm, ×24, 12.20, +159.5
Au Tl K K K K K K K K Tl Au, P4mm, ×12, 12.21, +158.2
K K K K K K Tl Au K K Au Tl, Pmm2, ×24, 12.20, +158.4
K K K K K K Au K K Tl Tl Au, Pmmm, ×24, 12.20, +158.8
K Au K K K K Tl K K Tl Au K, P-4m2, ×12, 12.20, +158.5
Au K K Tl K K Au K K K K Tl, Pmm2, ×48, 12.20, +159.8
Au K K K K Au Tl K K K K Tl, Pmmm, ×12, 12.20, +158.3
Au K Au K K K K K K Tl K Tl, Pmma, ×24, 12.21, +159.0
K K Au Tl Tl K K K K K Au K, P-4m2, ×24, 12.20, +159.9
K K Tl Au K K Tl K Au K K K, P4mm, ×24, 12.20, +158.5
Tl Au K K Au K K K K Tl K K, Pmm2, ×48, 12.21, +159.0
K Tl Au Au K K Tl K K K K K, Pmm2, ×48, 12.21, +159.3
Au K K Tl Tl K K K K K Au K, Pmm2, ×48, 12.19, +159.0
K K Tl K K Au Tl K K Au K K, P4/nmm, ×12, 12.21, +159.7
Tl K K Au K K K Au K K Tl K, Pmm2, ×48, 12.20, +159.9
K K Tl K K Au Tl K K K Au K, P4mm, ×24, 12.21, +160.4
Tl K K K Au K K Au K K K Tl, P4mm, ×12, 12.21, +158.4
K K Tl Tl K K Au K K K Au K, Pmmm, ×24, 12.21, +160.5
K K Tl Au K Au Tl K K K K K, Pmm2, ×48, 12.20, +159.7
K K Tl K K K K K Au K Tl Au, Pmm2, ×48, 12.20, +160.5
Au K K Tl K K Tl K K Au K K, Pmma, ×24, 12.20, +159.8
K Tl Au K K K Tl K K Au K K, P4/nmm, ×12, 12.21, +158.7
K K K K Tl K Tl K Au K K Au, Pmm2, ×48, 12.21, +161.0
Tl Tl K K K K K K K Au K Au, Pmm2, ×48, 12.21, +158.8
Tl K K K Tl Au Au K K K K K, P4mm, ×24, 12.20, +158.2
K K Tl K K K Au K K Tl Au K, P4/mmm, ×12, 12.21, +161.1
K Tl K K Au K K K K K Tl Au, P4mm, ×24, 12.21, +160.0
Au K K K K K K K K Tl Tl Au, P4/mmm, ×12, 12.20, +157.6
K K K K Tl Au Tl K K K K Au, Pmm2, ×48, 12.20, +159.5
K K K Au Tl K Tl Au K K K K, Pmm2, ×48, 12.21, +159.0
K Au Tl Tl K K Au K K K K K, Pmm2, ×48, 12.20, +158.3
Au K Tl K K K Au Tl K K K K, Pmma, ×24, 12.21, +159.4
K K K K Tl K Tl Au K Au K K, Pmm2, ×48, 12.21, +159.0
K K Au Tl Au K K K K K Tl K, Pmm2, ×48, 12.20, +159.9
K K K K Tl K K Au K K Tl Au, Pmm2, ×48, 12.21, +159.8
K K K K Tl K Au K Au K Tl K, Pmm2, ×48, 12.19, +158.7
K Tl K K K K Tl K K Au Au K, P4mm, ×24, 12.21, +160.6
K Au Tl K K K Au K K Tl K K, P4/nmm, ×12, 12.21, +160.5
Tl K K Au K K Tl K Au K K K, Pmm2, ×48, 12.20, +158.0
K K Au K K K K Au K K Tl Tl, Pmm2, ×48, 12.20, +159.8
Tl K K K Tl K K K Au K Au K, Pmm2, ×48, 12.20, +159.4
Tl K K Tl K K Au K K Au K K, Pmmm, ×24, 12.20, +160.2
Tl K K Au K K K K K Au K Tl, Pmm2, ×48, 12.20, +159.4
Tl K Au Au K K K K K Tl K K, Pmm2, ×48, 12.20, +158.7
Tl K K K K K K K Au K Tl Au, Pmm2, ×48, 12.21, +159.8
K K K Tl Au K Au K K K Tl K, Pmm2, ×48, 12.20, +159.4
Tl Tl Au K K K K Au K K K K, Pmm2, ×48, 12.20, +159.2
Au K K K Au K Tl Tl K K K K, Pmm2, ×48, 12.21, +160.0
Tl K K K Tl K K K Au K K Au, P4mm, ×24, 12.21, +160.8
K Tl K K K K Tl K K Au K Au, Pmm2, ×48, 12.20, +159.6
Tl K K K K Au Au K K K K Tl, P4/mmm, ×6, 12.21, +158.9
K Tl K K Tl K K K K K Au Au, Pmm2, ×48, 12.20, +158.5
Au Au Tl Tl K K K K K K K K, Pmma, ×24, 12.20, +158.4
Tl K K K K K Au K Au K K Tl, Pmm2, ×48, 12.20, +159.6
Au K Tl Tl Au K K K K K K K, Pmmm, ×24, 12.20, +160.3
K K Au K Tl K K Au K K K Tl, Pmm2, ×48, 12.21, +159.3
K Tl Tl K K K K K K Au Au K, P4/mmm, ×12, 12.21, +160.4
K K Tl Tl K K K K K K Au Au, Pmma, ×24, 12.20, +158.6
Tl K K K K K Au Tl K K Au K, P-4m2, ×24, 12.20, +160.9
Tl K Tl Au K K K K Au K K K, Pmm2, ×48, 12.21, +159.0
Tl Tl K K K K Au Au K K K K, Pmma, ×24, 12.20, +160.0
K K Au K Tl K K K K Au K Tl, P4/nmm, ×12, 12.21, +158.0
Au K Au K K K Tl Tl K K K K, Pmm2, ×48, 12.21, +159.5
K Au K K Au K Tl K K Tl K K, Pmm2, ×24, 12.21, +159.0
Tl Tl Au Au K K K K K K K K, Pmma, ×24, 12.21, +159.0
Tl K Tl K K Au K K K Au K K, Pmm2, ×48, 12.20, +160.2
Au K K Tl Au K K K K K Tl K, Pmm2, ×48, 12.20, +160.9
Tl K Au K K Au K K K K K Tl, P4mm, ×24, 12.21, +160.9
K K K Au K K Tl Au K K Tl K, Pmm2, ×48, 12.20, +158.9
Au K Tl K Au K K K K Tl K K, P4/mmm, ×12, 12.21, +160.1
K Tl Tl Au K K K K K K Au K, Pmm2, ×48, 12.20, +159.3
K K Tl K Au Au K K K K Tl K, Pmm2, ×48, 12.20, +159.7
Au Au Tl K K K K K K Tl K K, Pmm2, ×48, 12.21, +158.9

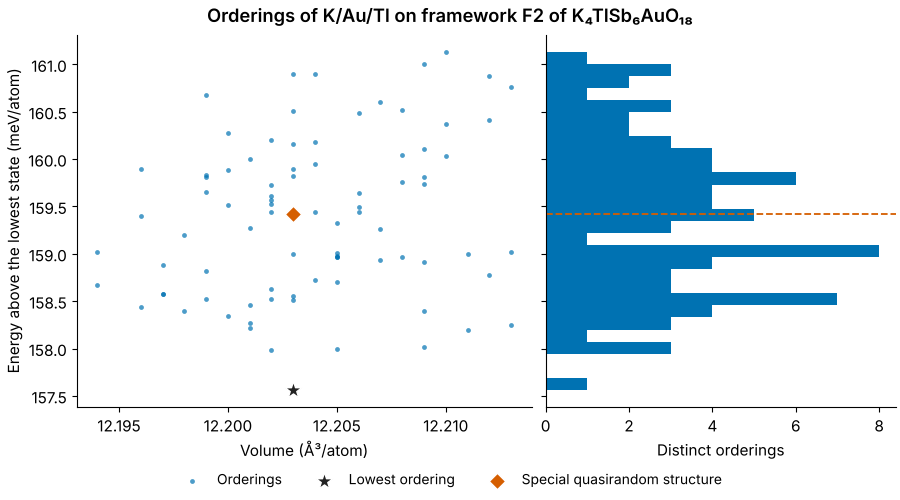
The 85 distinct orderings of K/Au/Tl in the 60-atom cell of framework F2 lie from +157.6 to +161.1 meV/atom once relaxed. The special quasirandom structure lies at +159.4. The mean over all arrangements is +159.4.
